# The melt: density, structure, diffusion, conductivity and viscosity: PtPb3Cl10, polymorph S6

The nominal charges in PtPb3Cl10 are Pt +4, Pb +2 and Cl -1.

Classical molecular dynamics of the melt in a learned interatomic potential, with diffusion from mean squared displacements and viscosity from the Green–Kubo relation. A melt has no memory of a polymorph, so this holds for the composition. The box holds 224 atoms for 82 ps, so the melt cannot part into two liquids or lose a gas as a real one might, and diffusion in so small a box is somewhat too slow. The nuclei are classical, and the potential has no explicit electrons.

A box of 224 atoms was melted at 1433 K and drawn out into a cube. Copies were run at 1.05, 1.2 and 1.35 times 740 K, from which a slab of polymorph S6 showed signs of melting beside its melt in the runs on the crystal. The melting point may lie well below that. Each settled for 12 ps and was measured for 20 ps at zero pressure, and then ran for 50 ps at its mean volume with a weak thermostat. The time step was 3 fs.

A run is left out if it swelled to over 2.5 times the volume of the crystal at rest, as when something boils off, or if its volume drifted steadily by over 6% from the first three tenths of the measured stretch to the last three. So is any run hotter than one that swelled.

| T (K) | Volume over the crystal's | Drift (%) | Kept |
| --- | --- | --- | --- |
| 780 | 1.17 ± 0.01 | -1.5 | yes |
| 890 | 1.22 ± 0.02 | -1.5 | yes |
| 1000 | 1.25 ± 0.03 | 5.8 | yes |

At 1000 K the volume still changed by over 3%, so the values there are rough.

## Density and heat capacity

The enthalpy is measured from the crystal at rest, whose volume is 26.15 Å³ per atom. Errors are from five blocks, and are doubled, since a melt's blocks are correlated. The density is 1.66054 × 83.656/V, where 83.656 is the mean atomic mass.

| T set (K) | T found (K) | Enthalpy (meV/atom) | V (Å³/atom) | Density (g/cm³) |
| --- | --- | --- | --- | --- |
| 780 | 779 | 263.1 ± 2.3 | 30.54 ± 0.22 | 4.548 ± 0.032 |
| 890 | 900 | 305.3 ± 5.8 | 31.85 ± 0.54 | 4.361 ± 0.074 |
| 1000 | 1018 | 346.1 ± 4.2 | 32.76 ± 0.70 | 4.240 ± 0.091 |

A melt that is still settling, or boiling, shows a drift. These are successive tenths of each measured stretch, as the enthalpy and V.

| Tenth | 780 K | 890 K | 1000 K |
| --- | --- | --- | --- |
| 1 | 269.7, 30.65 | 305.2, 31.85 | 347.4, 32.19 |
| 2 | 258.4, 30.82 | 308.9, 32.67 | 351.0, 31.45 |
| 3 | 265.0, 30.55 | 302.1, 32.80 | 354.9, 32.01 |
| 4 | 262.4, 30.57 | 297.5, 32.12 | 347.9, 32.45 |
| 5 | 264.4, 30.81 | 289.1, 31.16 | 344.1, 32.74 |
| 6 | 258.8, 30.42 | 308.7, 31.37 | 339.0, 32.95 |
| 7 | 263.6, 30.96 | 302.5, 30.73 | 336.7, 32.67 |
| 8 | 255.8, 30.40 | 309.5, 31.56 | 344.7, 33.47 |
| 9 | 267.2, 30.22 | 319.8, 32.24 | 350.0, 34.20 |
| 10 | 265.9, 30.03 | 310.2, 32.03 | 345.2, 33.51 |

A straight line's slope is Σ (T − T̄) y / Σ (T − T̄)², with the temperatures found, and its error is from the points' errors or their scatter, whichever is larger. With y = ln V the expansion is 8.39/28562 = 294 ± 94 × 10⁻⁶/K, and with y the enthalpy the heat capacity is 9918/28562 = 0.3473 meV/K per atom, or 4.03 ± 0.23 k.

## Structure

g(r) is the density of one element's atoms at a distance r from another's, over their mean density. It was gathered in steps of 0.05 Å, and is printed in steps of 0.1 Å from the first that isn't empty.

At 780 K:

| r (Å) | Cl–Cl | Cl–Pt | Cl–Pb | Pt–Pt | Pt–Pb | Pb–Pb |
| --- | --- | --- | --- | --- | --- | --- |
| 1.85 | 0.01 | 0 | 0 | 0 | 0 | 0 |
| 1.95 | 0.05 | 0 | 0 | 0 | 0 | 0 |
| 2.05 | 0.05 | 0.01 | 0 | 0 | 0 | 0 |
| 2.15 | 0.01 | 1.45 | 0 | 0 | 0 | 0 |
| 2.25 | 0 | 12.08 | 0 | 0 | 0 | 0 |
| 2.35 | 0 | 15.80 | 0.05 | 0 | 0 | 0 |
| 2.45 | 0 | 6.03 | 0.50 | 0 | 0 | 0 |
| 2.55 | 0 | 1.09 | 1.61 | 0 | 0 | 0 |
| 2.65 | 0.01 | 0.17 | 2.78 | 0 | 0.01 | 0 |
| 2.75 | 0.04 | 0.03 | 3.21 | 0 | 0 | 0 |
| 2.85 | 0.13 | 0 | 3.29 | 0 | 0.06 | 0 |
| 2.95 | 0.44 | 0 | 2.88 | 0 | 0.03 | 0 |
| 3.05 | 1.08 | 0.01 | 2.52 | 0 | 0.05 | 0 |
| 3.15 | 1.90 | 0.01 | 2.10 | 0 | 0.09 | 0 |
| 3.25 | 2.45 | 0.01 | 1.76 | 0 | 0.16 | 0 |
| 3.35 | 2.51 | 0.01 | 1.37 | 0 | 0.15 | 0 |
| 3.45 | 2.26 | 0.01 | 1.10 | 0 | 0.40 | 0.02 |
| 3.55 | 1.92 | 0.03 | 0.94 | 0 | 0.71 | 0.04 |
| 3.65 | 1.61 | 0.03 | 0.81 | 0 | 1.06 | 0.09 |
| 3.75 | 1.42 | 0.05 | 0.67 | 0 | 1.44 | 0.18 |
| 3.85 | 1.26 | 0.07 | 0.62 | 0 | 1.89 | 0.40 |
| 3.95 | 1.12 | 0.12 | 0.55 | 0.06 | 2.19 | 0.60 |
| 4.05 | 1.01 | 0.17 | 0.56 | 0.29 | 2.35 | 0.86 |
| 4.15 | 0.93 | 0.22 | 0.53 | 0.66 | 2.43 | 1.06 |
| 4.25 | 0.85 | 0.33 | 0.50 | 1.02 | 2.23 | 1.36 |
| 4.35 | 0.80 | 0.43 | 0.55 | 1.06 | 1.95 | 1.51 |
| 4.45 | 0.76 | 0.55 | 0.56 | 0.66 | 1.76 | 1.71 |
| 4.55 | 0.89 | 0.70 | 0.58 | 0.49 | 1.61 | 1.59 |
| 4.65 | 1.00 | 0.82 | 0.62 | 0.22 | 1.37 | 1.62 |
| 4.75 | 0.87 | 0.93 | 0.64 | 0.06 | 1.22 | 1.62 |
| 4.85 | 0.74 | 1.04 | 0.69 | 0 | 1.16 | 1.63 |
| 4.95 | 0.68 | 1.24 | 0.75 | 0.01 | 1.07 | 1.57 |
| 5.05 | 0.68 | 1.36 | 0.77 | 0 | 0.89 | 1.50 |
| 5.15 | 0.72 | 1.48 | 0.86 | 0 | 0.92 | 1.46 |
| 5.25 | 0.77 | 1.57 | 0.96 | 0.01 | 0.77 | 1.44 |
| 5.35 | 0.84 | 1.62 | 1.00 | 0.01 | 0.76 | 1.44 |
| 5.45 | 0.93 | 1.63 | 1.06 | 0.02 | 0.73 | 1.36 |
| 5.55 | 0.97 | 1.53 | 1.11 | 0.14 | 0.62 | 1.26 |
| 5.65 | 1.00 | 1.49 | 1.20 | 0.08 | 0.56 | 1.14 |
| 5.75 | 1.04 | 1.35 | 1.22 | 0.26 | 0.51 | 1.06 |
| 5.85 | 1.03 | 1.18 | 1.26 | 0.43 | 0.59 | 0.98 |
| 5.95 | 1.05 | 1.10 | 1.28 | 0.73 | 0.60 | 0.91 |

At 890 K:

| r (Å) | Cl–Cl | Cl–Pt | Cl–Pb | Pt–Pt | Pt–Pb | Pb–Pb |
| --- | --- | --- | --- | --- | --- | --- |
| 1.95 | 0.06 | 0 | 0 | 0 | 0 | 0 |
| 2.05 | 0.05 | 0.02 | 0 | 0 | 0 | 0 |
| 2.15 | 0 | 1.89 | 0 | 0 | 0 | 0 |
| 2.25 | 0 | 12.28 | 0.01 | 0 | 0 | 0 |
| 2.35 | 0 | 15.41 | 0.11 | 0 | 0 | 0 |
| 2.45 | 0 | 6.68 | 0.68 | 0 | 0 | 0 |
| 2.55 | 0 | 1.42 | 1.91 | 0 | 0 | 0 |
| 2.65 | 0.01 | 0.26 | 2.85 | 0 | 0.01 | 0 |
| 2.75 | 0.04 | 0.03 | 3.27 | 0 | 0.02 | 0 |
| 2.85 | 0.18 | 0.03 | 3.18 | 0 | 0.01 | 0 |
| 2.95 | 0.55 | 0.02 | 2.85 | 0 | 0.01 | 0 |
| 3.05 | 1.14 | 0.02 | 2.38 | 0 | 0.05 | 0 |
| 3.15 | 1.88 | 0.02 | 1.97 | 0 | 0.05 | 0 |
| 3.25 | 2.37 | 0.02 | 1.59 | 0 | 0.09 | 0 |
| 3.35 | 2.43 | 0.03 | 1.34 | 0 | 0.21 | 0.02 |
| 3.45 | 2.19 | 0.03 | 1.10 | 0 | 0.38 | 0.02 |
| 3.55 | 1.84 | 0.02 | 0.96 | 0 | 0.71 | 0.06 |
| 3.65 | 1.56 | 0.05 | 0.81 | 0 | 1.10 | 0.17 |
| 3.75 | 1.41 | 0.05 | 0.73 | 0 | 1.35 | 0.31 |
| 3.85 | 1.24 | 0.06 | 0.65 | 0 | 1.92 | 0.40 |
| 3.95 | 1.12 | 0.09 | 0.59 | 0.07 | 2.34 | 0.54 |
| 4.05 | 1.03 | 0.15 | 0.59 | 0.11 | 2.34 | 0.81 |
| 4.15 | 0.91 | 0.21 | 0.57 | 0.18 | 2.49 | 1.04 |
| 4.25 | 0.85 | 0.28 | 0.56 | 0.36 | 2.20 | 1.19 |
| 4.35 | 0.83 | 0.42 | 0.55 | 0.44 | 2.06 | 1.37 |
| 4.45 | 0.80 | 0.50 | 0.58 | 0.48 | 1.67 | 1.52 |
| 4.55 | 0.96 | 0.63 | 0.60 | 0.18 | 1.69 | 1.57 |
| 4.65 | 1.02 | 0.83 | 0.65 | 0.15 | 1.59 | 1.51 |
| 4.75 | 0.91 | 0.87 | 0.67 | 0.14 | 1.38 | 1.60 |
| 4.85 | 0.79 | 0.98 | 0.73 | 0.10 | 1.20 | 1.65 |
| 4.95 | 0.70 | 1.14 | 0.77 | 0.20 | 1.13 | 1.53 |
| 5.05 | 0.71 | 1.22 | 0.82 | 0.08 | 1.02 | 1.46 |
| 5.15 | 0.74 | 1.37 | 0.86 | 0.17 | 0.96 | 1.48 |
| 5.25 | 0.78 | 1.40 | 0.94 | 0.10 | 0.83 | 1.48 |
| 5.35 | 0.83 | 1.51 | 1.01 | 0.15 | 0.80 | 1.33 |
| 5.45 | 0.88 | 1.50 | 1.05 | 0.21 | 0.75 | 1.30 |
| 5.55 | 0.96 | 1.46 | 1.12 | 0.19 | 0.63 | 1.19 |
| 5.65 | 0.97 | 1.41 | 1.14 | 0.26 | 0.57 | 1.20 |
| 5.75 | 0.99 | 1.29 | 1.19 | 0.45 | 0.60 | 1.12 |
| 5.85 | 1.03 | 1.28 | 1.25 | 0.33 | 0.62 | 1.06 |
| 5.95 | 1.02 | 1.14 | 1.24 | 0.55 | 0.63 | 0.92 |

At 1000 K:

| r (Å) | Cl–Cl | Cl–Pt | Cl–Pb | Pt–Pt | Pt–Pb | Pb–Pb |
| --- | --- | --- | --- | --- | --- | --- |
| 1.95 | 0.05 | 0 | 0 | 0 | 0 | 0 |
| 2.05 | 0.05 | 0.05 | 0 | 0 | 0 | 0 |
| 2.15 | 0.01 | 2.08 | 0 | 0 | 0 | 0 |
| 2.25 | 0 | 11.95 | 0.01 | 0 | 0 | 0 |
| 2.35 | 0 | 15.10 | 0.18 | 0 | 0 | 0 |
| 2.45 | 0 | 7.24 | 0.86 | 0 | 0 | 0 |
| 2.55 | 0 | 2.04 | 1.99 | 0 | 0.01 | 0 |
| 2.65 | 0.01 | 0.41 | 2.88 | 0 | 0 | 0 |
| 2.75 | 0.06 | 0.09 | 3.17 | 0 | 0.04 | 0 |
| 2.85 | 0.23 | 0.04 | 3.19 | 0 | 0.07 | 0 |
| 2.95 | 0.58 | 0.02 | 2.70 | 0 | 0.08 | 0 |
| 3.05 | 1.16 | 0.01 | 2.26 | 0 | 0.08 | 0 |
| 3.15 | 1.85 | 0.01 | 1.88 | 0 | 0.08 | 0 |
| 3.25 | 2.31 | 0.01 | 1.59 | 0 | 0.14 | 0 |
| 3.35 | 2.36 | 0.01 | 1.34 | 0 | 0.26 | 0.01 |
| 3.45 | 2.18 | 0.02 | 1.13 | 0 | 0.48 | 0.02 |
| 3.55 | 1.82 | 0.03 | 0.93 | 0 | 0.77 | 0.07 |
| 3.65 | 1.59 | 0.03 | 0.82 | 0 | 1.06 | 0.21 |
| 3.75 | 1.34 | 0.03 | 0.72 | 0 | 1.48 | 0.25 |
| 3.85 | 1.19 | 0.06 | 0.68 | 0 | 1.78 | 0.41 |
| 3.95 | 1.11 | 0.07 | 0.63 | 0.07 | 2.11 | 0.58 |
| 4.05 | 1.02 | 0.13 | 0.60 | 0.13 | 2.16 | 0.82 |
| 4.15 | 0.95 | 0.16 | 0.59 | 0.40 | 2.17 | 1.00 |
| 4.25 | 0.87 | 0.26 | 0.58 | 0.42 | 2.00 | 1.11 |
| 4.35 | 0.82 | 0.34 | 0.58 | 0.46 | 1.87 | 1.37 |
| 4.45 | 0.82 | 0.49 | 0.58 | 0.42 | 1.72 | 1.37 |
| 4.55 | 0.95 | 0.60 | 0.65 | 0.26 | 1.64 | 1.46 |
| 4.65 | 1.01 | 0.72 | 0.66 | 0.15 | 1.51 | 1.44 |
| 4.75 | 0.94 | 0.84 | 0.68 | 0.05 | 1.47 | 1.61 |
| 4.85 | 0.81 | 0.95 | 0.74 | 0.02 | 1.29 | 1.60 |
| 4.95 | 0.74 | 1.12 | 0.76 | 0.04 | 1.17 | 1.51 |
| 5.05 | 0.75 | 1.22 | 0.83 | 0.04 | 1.04 | 1.64 |
| 5.15 | 0.75 | 1.30 | 0.87 | 0.03 | 1.03 | 1.53 |
| 5.25 | 0.79 | 1.40 | 0.93 | 0.05 | 0.91 | 1.55 |
| 5.35 | 0.83 | 1.51 | 1.00 | 0.06 | 0.83 | 1.45 |
| 5.45 | 0.88 | 1.50 | 1.02 | 0.02 | 0.70 | 1.37 |
| 5.55 | 0.94 | 1.47 | 1.11 | 0.09 | 0.69 | 1.28 |
| 5.65 | 0.96 | 1.34 | 1.15 | 0.19 | 0.66 | 1.15 |
| 5.75 | 0.99 | 1.33 | 1.16 | 0.26 | 0.64 | 1.11 |
| 5.85 | 1.01 | 1.24 | 1.20 | 0.30 | 0.60 | 1.03 |
| 5.95 | 1.04 | 1.14 | 1.23 | 0.39 | 0.65 | 1.02 |

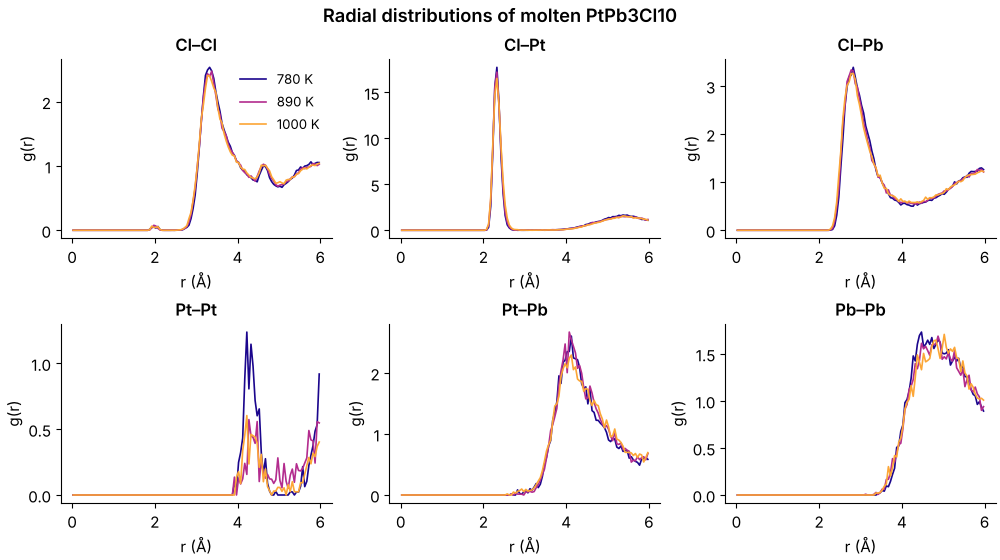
The radial distribution of each pair of elements in molten PtPb3Cl10, at 780, 890 and 1000 K.

The number of neighbours is the integral of 4πr²ρ g(r) out to the minimum after the first peak, on the finer steps. A peak under 0.8 doesn't count, and a pair is left out unless g(r), smoothed, then falls to under 1 and under 0.6 of the peak within the range gathered.

| T (K) | Pair | Peak (Å) | Height | Minimum (Å) | Of the second round the first | Of the first round the second |
| --- | --- | --- | --- | --- | --- | --- |
| 780 | Cl–Cl | 3.33 | 2.5 | 5.05 | 11.70 | 11.70 |
| 890 | Cl–Cl | 3.38 | 2.5 | 5.05 | 11.29 | 11.29 |
| 1000 | Cl–Cl | 3.28 | 2.4 | 5.05 | 11.00 | 11.00 |
| 780 | Cl–Pt | 2.33 | 17.7 | 2.95 | 0.59 | 5.87 |
| 890 | Cl–Pt | 2.33 | 17.2 | 3.00 | 0.59 | 5.86 |
| 1000 | Cl–Pt | 2.33 | 16.5 | 3.15 | 0.59 | 5.88 |
| 780 | Cl–Pb | 2.83 | 3.4 | 4.25 | 2.41 | 8.03 |
| 890 | Cl–Pb | 2.78 | 3.3 | 4.30 | 2.37 | 7.90 |
| 1000 | Cl–Pb | 2.78 | 3.3 | 4.35 | 2.35 | 7.84 |
| 780 | Pt–Pt | 4.23 | 1.2 | 5.10 | 0.25 | 0.25 |
| 780 | Pt–Pb | 4.12 | 2.6 | 5.75 | 5.38 | 1.79 |
| 890 | Pt–Pb | 4.08 | 2.7 | 5.70 | 5.27 | 1.76 |

The same integral, out to about a covalent bond's length, shows bonds between elements that were given negative nominal charges, which those charges don't allow for. The crystal's are counted for as many atoms. All runs began from one melt, so any beyond the crystal's may have formed while that was made.

| T (K) | Pair | Within (Å) | Bonds in the box |
| --- | --- | --- | --- |
| crystal at rest | Cl–Cl | 2.30 | 0.0 |
| 780 | Cl–Cl | 2.30 | 1.0 |
| 890 | Cl–Cl | 2.30 | 1.0 |
| 1000 | Cl–Cl | 2.30 | 1.0 |

## Diffusion

The mean squared displacement of Cl, in Å²:

| Time (ps) | 780 K | 890 K | 1000 K |
| --- | --- | --- | --- |
| 0.1 | 0.26 | 0.30 | 0.34 |
| 0.2 | 0.46 | 0.56 | 0.66 |
| 0.3 | 0.66 | 0.84 | 0.99 |
| 0.4 | 0.79 | 1.05 | 1.26 |
| 0.7 | 1.17 | 1.62 | 2.00 |
| 1.2 | 1.60 | 2.38 | 3.01 |
| 1.9 | 2.02 | 3.27 | 4.18 |
| 3.1 | 2.70 | 4.64 | 5.88 |
| 5.0 | 3.73 | 6.70 | 8.47 |
| 7.5 | 5.07 | 9.39 | 11.56 |
| 10.0 | 6.28 | 11.84 | 14.19 |
| 12.5 | 7.50 | 14.18 | 16.74 |
| 15.0 | 8.43 | 16.55 | 18.90 |
| 17.5 | 9.46 | 18.60 | 21.25 |
| 20.0 | 10.71 | 20.94 | 23.73 |

The mean squared displacement of Pt, in Å²:

| Time (ps) | 780 K | 890 K | 1000 K |
| --- | --- | --- | --- |
| 0.1 | 0.05 | 0.06 | 0.07 |
| 0.2 | 0.14 | 0.18 | 0.20 |
| 0.3 | 0.24 | 0.31 | 0.36 |
| 0.4 | 0.32 | 0.43 | 0.49 |
| 0.7 | 0.51 | 0.71 | 0.86 |
| 1.2 | 0.70 | 1.05 | 1.33 |
| 1.9 | 0.83 | 1.42 | 1.85 |
| 3.1 | 1.03 | 1.97 | 2.54 |
| 5.0 | 1.35 | 2.77 | 3.58 |
| 7.5 | 1.87 | 3.70 | 4.72 |
| 10.0 | 2.28 | 4.64 | 5.85 |
| 12.5 | 2.76 | 5.63 | 7.09 |
| 15.0 | 3.15 | 6.69 | 8.06 |
| 17.5 | 3.52 | 7.65 | 9.38 |
| 20.0 | 3.98 | 8.75 | 10.34 |

The mean squared displacement of Pb, in Å²:

| Time (ps) | 780 K | 890 K | 1000 K |
| --- | --- | --- | --- |
| 0.1 | 0.08 | 0.09 | 0.10 |
| 0.2 | 0.25 | 0.30 | 0.34 |
| 0.3 | 0.44 | 0.54 | 0.61 |
| 0.4 | 0.61 | 0.75 | 0.86 |
| 0.7 | 0.98 | 1.27 | 1.51 |
| 1.2 | 1.35 | 1.88 | 2.36 |
| 1.9 | 1.68 | 2.57 | 3.34 |
| 3.1 | 2.23 | 3.63 | 4.71 |
| 5.0 | 3.11 | 5.34 | 6.83 |
| 7.5 | 4.27 | 7.62 | 9.65 |
| 10.0 | 5.33 | 9.84 | 12.19 |
| 12.5 | 6.54 | 11.94 | 14.64 |
| 15.0 | 7.51 | 13.75 | 16.95 |
| 17.5 | 8.58 | 15.69 | 19.04 |
| 20.0 | 9.55 | 18.09 | 21.64 |

D is a sixth of the slope between a tenth and four tenths of the run, with an error from resampling the atoms. The table has it in 10⁻⁵ cm²/s, which is a tenth of an Å²/ps.

| Element | 780 K | 890 K | 1000 K |
| --- | --- | --- | --- |
| Cl | 0.76 ± 0.04 | 1.56 ± 0.10 | 1.66 ± 0.08 |
| Pt | under 0.29 ± 0.06 | 0.66 ± 0.10 | 0.76 ± 0.15 |
| Pb | 0.72 ± 0.07 | 1.38 ± 0.15 | 1.61 ± 0.17 |

At 780 K some element had moved under 2 Å by the end of that stretch. The melt is then too thick, or too near a glass, for a viscosity from a run this short, and the small values of D are upper limits.

No ionic conductivity is given for a run that isn't fluid, or in which 3% of the anions or more are bonded to one another.

## Ionic conductivity

If the ions moved independently with their nominal charges, σ would be Σ N q² D / (V kT), which is 16.02 S/cm when q is in e, D in Å²/ps, V in Å³ and kT in eV. At 890 K that is 16.02 × (160 × 1² × 0.1564 + 16 × 4² × 0.0663 + 48 × 2² × 0.1384)/(7134 × 0.0767) = 2.01 S/cm. Ions that are bound in a complex move together and carry less. So the second value uses the growth of the squared total dipole, Σ q r, between 1 and 3 ps, in the place of 6 t Σ N q² D. Its error is from five blocks.

| T (K) | Independent (S/cm) | Dipole's growth over 6 t V (e²/Å ps) | Together (S/cm) |
| --- | --- | --- | --- |
| 890 | 2.01 ± 0.13 | 5.33e-3 ± 1.38e-3 | 1.11 ± 0.29 |
| 1000 | 1.95 ± 0.13 | 4.54e-3 ± 2.41e-4 | 0.84 ± 0.04 |

## Viscosity

The viscosity is V/kT times the integral of a shear stress's correlation with itself. Five independent shear stresses were followed, each in two halves of the run, and the error is the standard error of those ten. The table has the integral in mPa s against its upper limit.

| Limit (ps) | 780 K | 890 K | 1000 K |
| --- | --- | --- | --- |
| 0.2 | 1.01 ± 0.09 | 0.95 ± 0.06 | 0.77 ± 0.03 |
| 0.4 | 1.42 ± 0.17 | 1.28 ± 0.11 | 0.92 ± 0.07 |
| 0.6 | 1.72 ± 0.25 | 1.59 ± 0.17 | 1.08 ± 0.11 |
| 0.8 | 1.98 ± 0.35 | 1.80 ± 0.22 | 1.20 ± 0.14 |
| 1.0 | 2.18 ± 0.43 | 2.01 ± 0.27 | 1.31 ± 0.17 |
| 1.2 | 2.37 ± 0.51 | 2.17 ± 0.33 | 1.38 ± 0.21 |
| 1.4 | 2.52 ± 0.58 | 2.32 ± 0.38 | 1.47 ± 0.25 |
| 1.6 | 2.68 ± 0.64 | 2.45 ± 0.45 | 1.53 ± 0.27 |
| 1.8 | 2.84 ± 0.73 | 2.57 ± 0.50 | 1.56 ± 0.30 |
| 2.0 | 2.90 ± 0.82 | 2.69 ± 0.55 | 1.66 ± 0.29 |
| 2.2 | 3.02 ± 0.92 | 2.86 ± 0.61 | 1.73 ± 0.31 |
| 2.4 | 3.21 ± 0.99 | 3.03 ± 0.65 | 1.89 ± 0.31 |
| 2.6 | 3.43 ± 1.06 | 3.18 ± 0.68 | 1.96 ± 0.31 |
| 2.8 | 3.64 ± 1.13 | 3.33 ± 0.72 | 1.99 ± 0.32 |
| 3.0 | 3.84 ± 1.22 | 3.50 ± 0.78 | 2.01 ± 0.34 |
| 3.2 | 3.98 ± 1.28 | 3.71 ± 0.84 | 2.02 ± 0.37 |
| 3.4 | 4.08 ± 1.34 | 3.83 ± 0.89 | 1.98 ± 0.39 |
| 3.6 | 4.25 ± 1.40 | 3.95 ± 0.94 | 2.02 ± 0.41 |
| 3.8 | 4.39 ± 1.46 | 4.06 ± 0.99 | 2.04 ± 0.42 |
| 4.0 | 4.49 ± 1.54 | 4.16 ± 1.01 | 1.96 ± 0.41 |

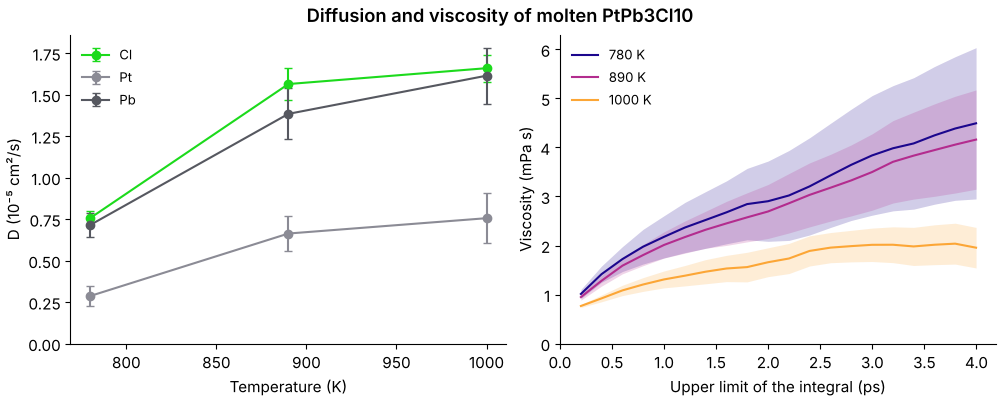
Each element's diffusion coefficient in molten PtPb3Cl10 against temperature (left), and the Green–Kubo integral of its shear stress with its standard error (right). Its noise grows with the limit, so a viscosity is read from the first stretch that rises by under 15%, if there is one, and leaves out any later drift.

Noise grows with the limit, so the value taken is the mean over the first stretch, from 0.6, 1, 1.4 or 2 ps to twice that, in which the integral rises by under 15%. Half that stretch's change is added to its error in quadrature. Failing such a stretch the last is used, and gives only a lower limit if the rise is larger than the error. At 780 K it is not resolved. At 890 K it is over 3.48 ± 1.08 mPa s, from 2 to 4 ps. At 1000 K it is 1.93 ± 0.38 mPa s, from 2 to 4 ps.
